# Thermal expansion and heat capacity: BaTi12Zn4, polymorph F1

BaTi12Zn4 is treated as an alloy, with no charges.

The phonons here are calculated in the learned interatomic potential that was used for the structure search.

A harmonic crystal doesn't expand. A real one does because its frequencies change with strain, so that straining it can lower the phonons' free energy at the cost of some elastic energy. Two routes are taken. The first expands to first order about the static structure, which gives every direction. The second finds the least of the free energy over several volumes, which also gives the bulk modulus against temperature, but it keeps the static shape of the cell at each volume. Neither includes the change of frequency that the phonons' own amplitudes bring.

Polymorph F1's values are those of ordering F1-64 (Immm, 34 atoms) alone. It stands for 98% of the weight at 300 K, which is its own and that of any other orderings that weren't calculated and are assigned to it. It is periodic, so disorder among the sites isn't included.

## Polymorph F1

The ordering (Immm, 34 atoms) was taken from DFT and relaxed again in the learned potential, since phonons need a structure at rest in the forces that are used. Its volume went from 18.776 to 19.013 Å³ per atom, a change of 1.3%, and the furthest that an atom moved within the cell was 0.242 Å. The conventional cell is then a = 4.105, b = 4.105 and c = 76.730 Å, with α = 90.0°, β = 90.0° and γ = 90.0°.

The force constants come from moving each of the 34 atoms of the primitive cell by ±0.02 Å along three axes, in a supercell of 2686 atoms whose shortest repeat is 37.2 Å. On a mesh of 16×16×2 wave vectors, which avoids Γ, the frequencies reach 8.32 THz and average 5.21 THz. The lowest is 0.28 THz, so none is imaginary.

The mesh's modes are spread as follows, per atom of the crystal. Each mode is divided among the elements by their shares of its kinetic energy.

| Frequency (THz) | All | Zn | Ti | Ba |
| --- | --- | --- | --- | --- |
| 0.28 to 0.55 | 0.0014 | 0.0004 | 0.0008 | 0.0002 |
| 0.55 to 0.83 | 0.0052 | 0.0013 | 0.0026 | 0.0012 |
| 0.83 to 1.11 | 0.0087 | 0.0021 | 0.0035 | 0.0031 |
| 1.11 to 1.39 | 0.0214 | 0.0047 | 0.0056 | 0.0110 |
| 1.39 to 1.66 | 0.0663 | 0.0135 | 0.0086 | 0.0443 |
| 1.66 to 1.94 | 0.0507 | 0.0092 | 0.0097 | 0.0317 |
| 1.94 to 2.22 | 0.0562 | 0.0124 | 0.0149 | 0.0288 |
| 2.22 to 2.50 | 0.0523 | 0.0114 | 0.0199 | 0.0209 |
| 2.50 to 2.77 | 0.0534 | 0.0149 | 0.0328 | 0.0057 |
| 2.77 to 3.05 | 0.0815 | 0.0325 | 0.0422 | 0.0067 |
| 3.05 to 3.33 | 0.1056 | 0.0581 | 0.0404 | 0.0071 |
| 3.33 to 3.61 | 0.1320 | 0.0756 | 0.0453 | 0.0111 |
| 3.61 to 3.88 | 0.1355 | 0.0739 | 0.0589 | 0.0026 |
| 3.88 to 4.16 | 0.1689 | 0.0981 | 0.0697 | 0.0010 |
| 4.16 to 4.44 | 0.1428 | 0.0616 | 0.0807 | 0.0006 |
| 4.44 to 4.71 | 0.1266 | 0.0345 | 0.0920 | 0.0002 |
| 4.71 to 4.99 | 0.1329 | 0.0355 | 0.0973 | 0.0001 |
| 4.99 to 5.27 | 0.1670 | 0.0479 | 0.1191 | 0.0001 |
| 5.27 to 5.55 | 0.1244 | 0.0172 | 0.1072 | 0.0000 |
| 5.55 to 5.82 | 0.1145 | 0.0132 | 0.1013 | 0.0000 |
| 5.82 to 6.10 | 0.1326 | 0.0134 | 0.1191 | 0.0000 |
| 6.10 to 6.38 | 0.1406 | 0.0148 | 0.1259 | 0.0000 |
| 6.38 to 6.66 | 0.1685 | 0.0141 | 0.1544 | 0.0000 |
| 6.66 to 6.93 | 0.1337 | 0.0098 | 0.1239 | 0.0000 |
| 6.93 to 7.21 | 0.1301 | 0.0092 | 0.1209 | 0.0000 |
| 7.21 to 7.49 | 0.2001 | 0.0100 | 0.1902 | 0.0000 |
| 7.49 to 7.77 | 0.1495 | 0.0083 | 0.1412 | 0.0000 |
| 7.77 to 8.04 | 0.1544 | 0.0069 | 0.1475 | 0.0000 |
| 8.04 to 8.32 | 0.0432 | 0.0012 | 0.0420 | 0.0000 |

### Heat capacity and entropy

With x = hν/kT, a mode adds k·x²eˣ/(eˣ − 1)² to the heat capacity, k[x/(eˣ − 1) − ln(1 − e⁻ˣ)] to the entropy, and hν/2 + kT ln(1 − e⁻ˣ) to the free energy. These are averaged over the mesh, and given per atom. The mean square frequency is 30.47 THz², which corresponds to a Debye temperature of (h/k)·√(5⟨ν²⟩/3) = 342 K.

| T (K) | Free energy (meV) | Energy (meV) | Entropy (k) | Cv (k) | Cv (J/(g K)) |
| --- | --- | --- | --- | --- | --- |
| 0 | 32.31 | 32.31 | 0.0000 | 0.0000 | 0.0000 |
| 30 | 32.25 | 32.49 | 0.0944 | 0.2502 | 0.0363 |
| 40 | 32.12 | 32.80 | 0.1957 | 0.4737 | 0.0688 |
| 50 | 31.90 | 33.32 | 0.3288 | 0.7315 | 0.1062 |
| 75 | 30.76 | 35.59 | 0.7473 | 1.3569 | 0.1971 |
| 100 | 28.65 | 39.05 | 1.2061 | 1.8270 | 0.2653 |
| 125 | 25.57 | 43.35 | 1.6504 | 2.1454 | 0.3116 |
| 150 | 21.57 | 48.22 | 2.0617 | 2.3591 | 0.3426 |
| 200 | 11.09 | 58.98 | 2.7787 | 2.6087 | 0.3789 |
| 250 | −2.21 | 70.53 | 3.3763 | 2.7394 | 0.3978 |
| 300 | −17.87 | 82.51 | 3.8830 | 2.8150 | 0.4088 |
| 350 | −35.57 | 94.75 | 4.3207 | 2.8622 | 0.4157 |
| 400 | −55.03 | 107.15 | 4.7051 | 2.8935 | 0.4202 |
| 450 | −76.05 | 119.67 | 5.0473 | 2.9154 | 0.4234 |
| 500 | −98.48 | 132.26 | 5.3553 | 2.9311 | 0.4257 |
| 600 | −147.00 | 157.62 | 5.8917 | 2.9519 | 0.4287 |
| 700 | −199.79 | 183.12 | 6.3478 | 2.9645 | 0.4305 |
| 800 | −256.23 | 208.70 | 6.7442 | 2.9728 | 0.4317 |
| 900 | −315.89 | 234.34 | 7.0947 | 2.9785 | 0.4326 |
| 1000 | −378.40 | 260.03 | 7.4087 | 2.9825 | 0.4332 |

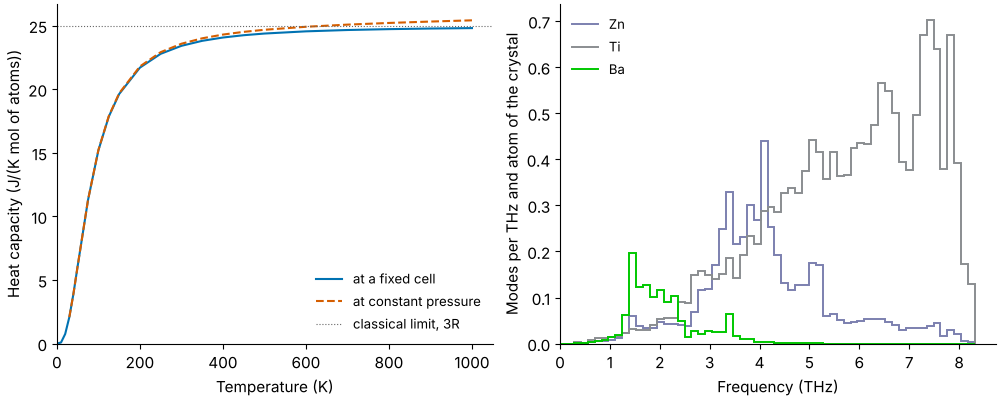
The lattice's heat capacity in F1 (left), and the density of the phonons from which it comes, divided among the elements by their shares of each mode's kinetic energy (right).

### Stiffness

The cell was strained by ±0.6% in each of the six Voigt directions, with shears as engineering strains, and its atoms were relaxed each time. x, y and z are the Cartesian axes in which the conventional cell's unit vectors are a = (1.000, 0.000, 0.000), b = (0.000, 1.000, 0.000), c = (0.000, 0.000, 1.000). Stresses are in GPa, and positive in tension.

| Strain | xx | yy | zz | yz | xz | xy | Energy (meV/atom) | Largest shift (Å) |
| --- | --- | --- | --- | --- | --- | --- | --- | --- |
| +xx | 0.548 | 0.232 | 0.243 | 0.000 | 0.000 | 0.000 | 0.194 | 0.039 |
| −xx | −0.563 | −0.251 | −0.250 | 0.000 | 0.000 | 0.000 | 0.198 | 0.038 |
| +yy | 0.232 | 0.548 | 0.242 | 0.000 | 0.000 | 0.000 | 0.196 | 0.039 |
| −yy | −0.251 | −0.563 | −0.250 | 0.000 | 0.000 | 0.000 | 0.198 | 0.038 |
| +zz | 0.241 | 0.241 | 0.399 | 0.000 | 0.000 | 0.000 | 0.140 | 0.054 |
| −zz | −0.251 | −0.251 | −0.401 | 0.000 | 0.000 | 0.000 | 0.141 | 0.055 |
| +yz | −0.006 | −0.005 | −0.008 | 0.199 | 0.000 | 0.000 | 0.071 | 0.055 |
| −yz | −0.006 | −0.005 | −0.008 | −0.199 | 0.000 | 0.000 | 0.071 | 0.055 |
| +xz | −0.005 | −0.007 | −0.008 | 0.000 | 0.199 | 0.000 | 0.071 | 0.055 |
| −xz | −0.005 | −0.006 | −0.008 | 0.000 | −0.199 | 0.000 | 0.071 | 0.055 |
| +xy | −0.002 | −0.002 | −0.001 | 0.000 | 0.000 | 0.382 | 0.134 | 0.000 |
| −xy | −0.002 | −0.002 | −0.001 | 0.000 | 0.000 | −0.382 | 0.134 | 0.000 |

Each column of the stiffness is the difference between two such stresses over 0.012. So C₁₁ = (0.548 − (−0.563))/0.012 = 92.6 GPa. Making the matrix symmetric and giving it the relaxed structure's symmetry changes no entry by more than 0.1 GPa.

| C (GPa) | xx | yy | zz | yz | xz | xy |
| --- | --- | --- | --- | --- | --- | --- |
| xx | 92.6 | 40.3 | 41.0 | 0.0 | 0.0 | 0.0 |
| yy | 40.3 | 92.6 | 41.0 | 0.0 | 0.0 | 0.0 |
| zz | 41.0 | 41.0 | 66.7 | 0.0 | 0.0 | 0.0 |
| yz | 0.0 | 0.0 | 0.0 | 33.2 | 0.0 | 0.0 |
| xz | 0.0 | 0.0 | 0.0 | 0.0 | 33.2 | 0.0 |
| xy | 0.0 | 0.0 | 0.0 | 0.0 | 0.0 | 63.6 |

Its least eigenvalue is 33.0 GPa, so it resists every strain. Its inverse is the compliance S, and one over the sum of S's upper left nine entries is the static bulk modulus under even pressure, 53.8 GPa.

### Grüneisen parameters

The force constants were calculated again in each of the twelve strained cells. A mode with eigenvector e and angular frequency ω then has γᵢ = −⟨e|∂D/∂εᵢ|e⟩/(2ω²) = −∂ln ω/∂εᵢ, where D is the dynamical matrix, and its volume parameter is the mean of γ along x, y and z. The optical modes at Γ are these. Each tensor is given the relaxed structure's symmetry, since a supercell can have less. Modes within 0.005 THz share their mean.

| Mode | THz | Mostly | γ xx | γ yy | γ zz | γ volume |
| --- | --- | --- | --- | --- | --- | --- |
| 4 | 0.67 | Ti 53% | 1.79 | 1.81 | 2.53 | 2.04 |
| 5 | 0.67 | Ti 53% | 1.79 | 1.81 | 2.53 | 2.04 |
| 6 | 0.91 | Ti 55% | 1.36 | 1.25 | −1.12 | 0.50 |
| 7 | 1.03 | Ba 50% | −0.10 | −0.11 | 0.87 | 0.22 |
| 8 | 1.04 | Ba 49% | −0.10 | −0.11 | 0.87 | 0.22 |
| 9 | 1.31 | Ba 45% | 1.16 | 0.93 | 1.06 | 1.05 |
| 10 | 1.43 | Ba 51% | 0.87 | 0.81 | 1.01 | 0.90 |
| 11 | 1.43 | Ba 51% | 0.87 | 0.81 | 1.01 | 0.90 |
| 12 | 1.81 | Ti 61% | −0.09 | −0.12 | 1.02 | 0.27 |
| 13 | 1.81 | Ti 61% | −0.09 | −0.12 | 1.02 | 0.27 |
| 14 | 1.99 | Ba 51% | 3.02 | 3.00 | 1.45 | 2.49 |
| 15 | 2.23 | Ti 51% | 1.15 | 1.09 | 0.90 | 1.05 |
| 16 | 2.36 | Ti 73% | 0.30 | 0.24 | 1.15 | 0.57 |
| 17 | 2.36 | Ti 73% | 0.30 | 0.24 | 1.15 | 0.57 |
| 18 | 2.77 | Ti 54% | 0.27 | 0.20 | 1.23 | 0.57 |
| 19 | 2.77 | Ti 54% | 0.27 | 0.20 | 1.23 | 0.57 |
| 20 | 2.86 | Ti 62% | 2.17 | 1.90 | 1.89 | 1.99 |
| 21 | 3.26 | Zn 57% | 0.33 | 0.30 | 1.40 | 0.68 |
| 22 | 3.27 | Zn 57% | 0.33 | 0.30 | 1.40 | 0.68 |
| 23 | 3.37 | Zn 58% | 0.98 | 0.95 | 0.16 | 0.70 |
| 24 | 3.66 | Zn 58% | 0.81 | 0.85 | 1.76 | 1.14 |
| 25 | 3.66 | Zn 58% | 0.81 | 0.85 | 1.76 | 1.14 |
| 26 | 3.80 | Zn 68% | 0.55 | 0.58 | 1.62 | 0.92 |
| 27 | 3.80 | Zn 68% | 0.55 | 0.58 | 1.62 | 0.92 |
| 28 | 3.93 | Zn 63% | 0.94 | 0.93 | 0.62 | 0.83 |
| 29 | 4.15 | Zn 95% | 1.98 | 1.97 | 0.28 | 1.41 |
| 30 | 4.15 | Zn 95% | 1.98 | 1.97 | 0.28 | 1.41 |
| 31 | 4.15 | Zn 95% | 1.98 | 1.97 | 0.28 | 1.41 |
| 32 | 4.15 | Zn 95% | 1.98 | 1.97 | 0.28 | 1.41 |
| 33 | 4.30 | Ti 69% | −0.08 | −0.05 | 0.99 | 0.29 |
| 34 | 4.31 | Ti 69% | −0.08 | −0.05 | 0.99 | 0.29 |
| 35 | 4.32 | Zn 54% | 0.63 | 0.60 | 0.07 | 0.43 |
| 36 | 4.59 | Ti 57% | 0.20 | 0.19 | 0.93 | 0.44 |
| 37 | 4.59 | Ti 57% | 0.20 | 0.19 | 0.93 | 0.44 |
| 38 | 4.63 | Zn 75% | 0.85 | 0.86 | 0.58 | 0.76 |
| 39 | 5.16 | Ti 72% | 0.43 | 0.46 | 0.66 | 0.52 |
| 40 | 5.16 | Ti 72% | 0.43 | 0.46 | 0.66 | 0.52 |
| 41 | 5.20 | Ti 73% | 0.23 | 0.24 | 0.73 | 0.40 |
| 42 | 5.20 | Ti 73% | 0.23 | 0.24 | 0.73 | 0.40 |
| 43 | 5.23 | Zn 54% | 1.43 | 1.44 | 0.50 | 1.12 |
| 44 | 5.23 | Zn 54% | 1.43 | 1.44 | 0.50 | 1.12 |
| 45 | 5.25 | Zn 62% | 0.87 | 0.83 | 0.85 | 0.85 |
| 46 | 5.25 | Zn 69% | 0.87 | 0.83 | 0.85 | 0.85 |
| 47 | 5.26 | Zn 91% | 0.78 | 0.91 | 0.80 | 0.83 |
| 48 | 5.26 | Zn 76% | 0.78 | 0.91 | 0.80 | 0.83 |
| 49 | 5.39 | Ti 100% | −0.04 | −0.27 | 1.07 | 0.25 |
| 50 | 5.54 | Ti 96% | −0.12 | −0.25 | 0.99 | 0.21 |
| 51 | 5.55 | Ti 99% | −0.12 | −0.25 | 0.99 | 0.21 |
| 52 | 5.58 | Ti 61% | 0.52 | 0.64 | 0.87 | 0.68 |
| 53 | 5.82 | Ti 76% | 1.80 | 1.78 | 0.30 | 1.29 |
| 54 | 5.82 | Ti 76% | 1.80 | 1.78 | 0.30 | 1.29 |
| 55 | 5.97 | Ti 100% | 0.51 | 0.51 | 0.53 | 0.51 |
| 56 | 5.97 | Ti 100% | 0.51 | 0.51 | 0.53 | 0.51 |
| 57 | 6.02 | Ti 99% | −0.41 | −0.27 | 1.12 | 0.14 |
| 58 | 6.02 | Ti 99% | −0.41 | −0.27 | 1.12 | 0.14 |
| 59 | 6.07 | Ti 100% | −0.27 | −0.57 | 0.92 | 0.02 |
| 60 | 6.08 | Ti 100% | −0.27 | −0.57 | 0.92 | 0.02 |
| 61 | 6.14 | Ti 99% | −0.78 | −0.67 | 1.05 | −0.13 |
| 62 | 6.16 | Ti 90% | 0.16 | 0.15 | 0.74 | 0.35 |
| 63 | 6.16 | Ti 90% | 0.16 | 0.15 | 0.74 | 0.35 |
| 64 | 6.18 | Ti 88% | 0.28 | 0.28 | 0.70 | 0.42 |
| 65 | 6.19 | Ti 88% | 0.28 | 0.28 | 0.70 | 0.42 |
| 66 | 6.32 | Ti 95% | 0.25 | 0.40 | 0.88 | 0.51 |
| 67 | 6.48 | Ti 100% | −0.18 | −0.17 | 0.81 | 0.16 |
| 68 | 6.54 | Ti 78% | 0.87 | 0.89 | 0.73 | 0.83 |
| 69 | 6.56 | Ti 98% | −0.50 | −0.50 | 1.30 | 0.10 |
| 70 | 6.56 | Ti 92% | −0.50 | −0.50 | 1.30 | 0.10 |
| 71 | 6.64 | Ti 90% | −0.07 | −0.06 | 0.90 | 0.26 |
| 72 | 6.64 | Ti 90% | −0.07 | −0.06 | 0.90 | 0.26 |
| 73 | 6.65 | Ti 91% | −0.24 | −0.26 | 0.94 | 0.15 |
| 74 | 6.65 | Ti 91% | −0.24 | −0.26 | 0.94 | 0.15 |
| 75 | 6.87 | Ti 88% | 0.54 | 0.51 | 0.85 | 0.63 |
| 76 | 7.22 | Ti 99% | 1.91 | 1.89 | −0.02 | 1.26 |
| 77 | 7.22 | Ti 99% | 1.91 | 1.89 | −0.02 | 1.26 |
| 78 | 7.23 | Ti 100% | 1.91 | 1.89 | −0.02 | 1.26 |
| 79 | 7.23 | Ti 100% | 1.91 | 1.89 | −0.02 | 1.26 |
| 80 | 7.23 | Ti 99% | 1.66 | 1.71 | 0.26 | 1.21 |
| 81 | 7.23 | Ti 98% | 1.66 | 1.71 | 0.26 | 1.21 |
| 82 | 7.39 | Ti 99% | 1.79 | 1.82 | 0.19 | 1.27 |
| 83 | 7.39 | Ti 99% | 1.79 | 1.82 | 0.19 | 1.27 |
| 84 | 7.43 | Ti 100% | 1.79 | 1.77 | 0.21 | 1.26 |
| 85 | 7.44 | Ti 100% | 1.79 | 1.77 | 0.21 | 1.26 |
| 86 | 7.63 | Ti 98% | 0.71 | 0.70 | 0.82 | 0.74 |
| 87 | 7.67 | Ti 99% | 1.87 | 1.88 | 0.21 | 1.32 |
| 88 | 7.67 | Ti 99% | 1.87 | 1.88 | 0.21 | 1.32 |
| 89 | 7.67 | Ti 99% | 1.84 | 1.91 | 0.21 | 1.32 |
| 90 | 7.68 | Ti 99% | 1.84 | 1.91 | 0.21 | 1.32 |
| 91 | 7.74 | Ti 88% | 0.30 | 0.23 | 1.14 | 0.56 |
| 92 | 7.75 | Ti 91% | 0.35 | 0.36 | 1.09 | 0.60 |
| 93 | 7.85 | Ti 99% | 0.17 | 0.17 | 1.14 | 0.49 |
| 94 | 7.87 | Ti 99% | 1.47 | 1.45 | 0.62 | 1.18 |
| 95 | 7.87 | Ti 99% | 1.47 | 1.45 | 0.62 | 1.18 |
| 96 | 7.88 | Ti 99% | 1.43 | 1.46 | 0.61 | 1.17 |
| 97 | 7.88 | Ti 99% | 1.43 | 1.46 | 0.61 | 1.17 |
| 98 | 7.90 | Ti 97% | 0.14 | 0.12 | 1.15 | 0.47 |
| 99 | 8.30 | Ti 98% | 0.98 | 0.98 | 0.73 | 0.90 |
| 100 | 8.30 | Ti 98% | 0.98 | 0.98 | 0.73 | 0.90 |
| 101 | 8.32 | Ti 98% | 0.99 | 1.00 | 0.72 | 0.91 |
| 102 | 8.32 | Ti 98% | 0.99 | 1.00 | 0.72 | 0.91 |

Over the whole mesh, with the branches numbered by frequency at each wave vector:

| Branch | Range (THz) | Mean γ | Its standard deviation | Heat capacity at 300 K (k) | Mostly |
| --- | --- | --- | --- | --- | --- |
| 1 | 0.28 to 1.85 | −0.35 | 0.51 | 0.996 | Ba 67% |
| 2 | 0.30 to 1.86 | 0.52 | 0.65 | 0.996 | Ba 70% |
| 3 | 0.49 to 1.99 | −0.15 | 1.41 | 0.994 | Ba 69% |
| 4 | 0.63 to 2.08 | 1.02 | 1.24 | 0.994 | Ba 71% |
| 5 | 0.70 to 2.30 | 0.71 | 0.96 | 0.992 | Ba 64% |
| 6 | 0.83 to 2.41 | 1.48 | 0.68 | 0.991 | Ba 64% |
| 7 | 1.11 to 2.85 | 0.89 | 0.61 | 0.988 | Ti 52% |
| 8 | 1.18 to 2.88 | 1.13 | 0.57 | 0.988 | Ti 52% |
| 9 | 1.29 to 3.21 | 1.12 | 0.34 | 0.986 | Ti 50% |
| 10 | 1.39 to 3.24 | 1.18 | 0.33 | 0.986 | Ti 48% |
| 11 | 1.59 to 3.27 | 0.98 | 0.45 | 0.984 | Ti 48% |
| 12 | 1.69 to 3.28 | 1.15 | 0.36 | 0.984 | Ti 45% |
| 13 | 1.84 to 3.38 | 1.02 | 0.35 | 0.982 | Ti 48% |
| 14 | 2.06 to 3.40 | 1.02 | 0.32 | 0.982 | Ti 49% |
| 15 | 2.15 to 3.47 | 0.90 | 0.36 | 0.980 | Ti 48% |
| 16 | 2.36 to 3.49 | 0.98 | 0.20 | 0.979 | Zn 50% |
| 17 | 2.55 to 3.57 | 1.06 | 0.22 | 0.978 | Zn 51% |
| 18 | 2.64 to 3.65 | 1.01 | 0.25 | 0.977 | Zn 50% |
| 19 | 2.78 to 3.66 | 0.97 | 0.30 | 0.976 | Zn 53% |
| 20 | 2.98 to 3.70 | 1.05 | 0.30 | 0.975 | Zn 56% |
| 21 | 3.13 to 3.74 | 0.97 | 0.31 | 0.975 | Zn 54% |
| 22 | 3.26 to 3.78 | 0.96 | 0.29 | 0.973 | Zn 56% |
| 23 | 3.42 to 3.81 | 0.96 | 0.24 | 0.972 | Zn 57% |
| 24 | 3.59 to 3.86 | 0.83 | 0.39 | 0.971 | Zn 54% |
| 25 | 3.61 to 3.89 | 0.98 | 0.23 | 0.970 | Zn 55% |
| 26 | 3.66 to 3.99 | 0.84 | 0.27 | 0.969 | Zn 58% |
| 27 | 3.76 to 4.05 | 0.89 | 0.25 | 0.968 | Zn 55% |
| 28 | 3.77 to 4.11 | 0.90 | 0.32 | 0.967 | Zn 57% |
| 29 | 3.80 to 4.14 | 0.97 | 0.26 | 0.966 | Zn 62% |
| 30 | 3.86 to 4.21 | 0.88 | 0.21 | 0.965 | Zn 64% |
| 31 | 3.88 to 4.25 | 0.85 | 0.28 | 0.965 | Zn 56% |
| 32 | 3.91 to 4.31 | 0.85 | 0.26 | 0.964 | Zn 53% |
| 33 | 3.95 to 4.44 | 0.74 | 0.25 | 0.963 | Ti 55% |
| 34 | 4.00 to 4.53 | 0.74 | 0.26 | 0.962 | Ti 56% |
| 35 | 4.03 to 4.64 | 0.79 | 0.26 | 0.960 | Ti 58% |
| 36 | 4.07 to 4.73 | 0.79 | 0.23 | 0.959 | Ti 57% |
| 37 | 4.12 to 4.86 | 0.76 | 0.22 | 0.958 | Ti 67% |
| 38 | 4.16 to 4.96 | 0.75 | 0.20 | 0.957 | Ti 63% |
| 39 | 4.16 to 5.10 | 0.73 | 0.20 | 0.956 | Ti 67% |
| 40 | 4.18 to 5.12 | 0.72 | 0.11 | 0.955 | Ti 66% |
| 41 | 4.18 to 5.18 | 0.73 | 0.19 | 0.954 | Ti 68% |
| 42 | 4.20 to 5.20 | 0.71 | 0.24 | 0.953 | Ti 65% |
| 43 | 4.25 to 5.21 | 0.71 | 0.25 | 0.952 | Ti 70% |
| 44 | 4.26 to 5.22 | 0.81 | 0.32 | 0.951 | Ti 69% |
| 45 | 4.26 to 5.25 | 0.75 | 0.30 | 0.950 | Ti 68% |
| 46 | 4.29 to 5.28 | 0.63 | 0.24 | 0.949 | Ti 74% |
| 47 | 4.32 to 5.33 | 0.62 | 0.25 | 0.949 | Ti 73% |
| 48 | 4.33 to 5.44 | 0.65 | 0.19 | 0.947 | Ti 79% |
| 49 | 4.36 to 5.46 | 0.61 | 0.21 | 0.946 | Ti 79% |
| 50 | 4.38 to 5.53 | 0.63 | 0.26 | 0.945 | Ti 80% |
| 51 | 4.39 to 5.59 | 0.60 | 0.18 | 0.943 | Ti 85% |
| 52 | 4.69 to 5.70 | 0.62 | 0.15 | 0.942 | Ti 86% |
| 53 | 4.70 to 5.83 | 0.64 | 0.21 | 0.940 | Ti 88% |
| 54 | 4.72 to 5.86 | 0.66 | 0.22 | 0.939 | Ti 90% |
| 55 | 4.73 to 5.96 | 0.62 | 0.20 | 0.938 | Ti 90% |
| 56 | 4.90 to 5.97 | 0.58 | 0.21 | 0.936 | Ti 90% |
| 57 | 4.98 to 6.01 | 0.64 | 0.21 | 0.935 | Ti 89% |
| 58 | 5.02 to 6.05 | 0.63 | 0.22 | 0.934 | Ti 90% |
| 59 | 5.09 to 6.09 | 0.63 | 0.21 | 0.932 | Ti 88% |
| 60 | 5.13 to 6.19 | 0.61 | 0.15 | 0.931 | Ti 88% |
| 61 | 5.16 to 6.22 | 0.66 | 0.17 | 0.930 | Ti 88% |
| 62 | 5.20 to 6.27 | 0.65 | 0.21 | 0.928 | Ti 88% |
| 63 | 5.29 to 6.32 | 0.57 | 0.21 | 0.927 | Ti 90% |
| 64 | 5.31 to 6.35 | 0.61 | 0.18 | 0.926 | Ti 88% |
| 65 | 5.41 to 6.42 | 0.61 | 0.15 | 0.924 | Ti 88% |
| 66 | 5.50 to 6.54 | 0.68 | 0.20 | 0.923 | Ti 90% |
| 67 | 5.60 to 6.54 | 0.65 | 0.23 | 0.922 | Ti 89% |
| 68 | 5.73 to 6.59 | 0.66 | 0.23 | 0.920 | Ti 89% |
| 69 | 5.80 to 6.64 | 0.65 | 0.29 | 0.919 | Ti 92% |
| 70 | 5.83 to 6.66 | 0.70 | 0.28 | 0.918 | Ti 92% |
| 71 | 6.06 to 6.68 | 0.73 | 0.23 | 0.916 | Ti 92% |
| 72 | 6.10 to 6.80 | 0.79 | 0.22 | 0.914 | Ti 91% |
| 73 | 6.17 to 6.80 | 0.79 | 0.24 | 0.914 | Ti 91% |
| 74 | 6.19 to 6.88 | 0.77 | 0.22 | 0.912 | Ti 89% |
| 75 | 6.35 to 7.00 | 0.77 | 0.21 | 0.911 | Ti 91% |
| 76 | 6.41 to 7.21 | 0.88 | 0.24 | 0.909 | Ti 93% |
| 77 | 6.45 to 7.21 | 0.92 | 0.20 | 0.908 | Ti 93% |
| 78 | 6.53 to 7.21 | 0.85 | 0.24 | 0.906 | Ti 91% |
| 79 | 6.59 to 7.21 | 0.75 | 0.21 | 0.905 | Ti 91% |
| 80 | 6.61 to 7.26 | 0.79 | 0.18 | 0.903 | Ti 93% |
| 81 | 6.63 to 7.28 | 0.73 | 0.19 | 0.902 | Ti 92% |
| 82 | 6.64 to 7.38 | 0.74 | 0.19 | 0.901 | Ti 92% |
| 83 | 6.68 to 7.39 | 0.75 | 0.17 | 0.898 | Ti 94% |
| 84 | 7.02 to 7.42 | 0.80 | 0.18 | 0.897 | Ti 94% |
| 85 | 7.10 to 7.43 | 0.87 | 0.18 | 0.895 | Ti 95% |
| 86 | 7.19 to 7.63 | 0.91 | 0.21 | 0.894 | Ti 96% |
| 87 | 7.19 to 7.65 | 0.86 | 0.22 | 0.893 | Ti 95% |
| 88 | 7.26 to 7.66 | 0.84 | 0.19 | 0.891 | Ti 95% |
| 89 | 7.31 to 7.66 | 0.83 | 0.22 | 0.890 | Ti 95% |
| 90 | 7.35 to 7.67 | 0.80 | 0.19 | 0.889 | Ti 94% |
| 91 | 7.39 to 7.74 | 0.81 | 0.19 | 0.888 | Ti 94% |
| 92 | 7.40 to 7.75 | 0.78 | 0.18 | 0.887 | Ti 92% |
| 93 | 7.41 to 7.85 | 0.87 | 0.19 | 0.886 | Ti 93% |
| 94 | 7.53 to 7.86 | 0.92 | 0.15 | 0.885 | Ti 95% |
| 95 | 7.57 to 7.87 | 0.93 | 0.16 | 0.883 | Ti 95% |
| 96 | 7.62 to 7.87 | 0.96 | 0.12 | 0.881 | Ti 99% |
| 97 | 7.69 to 7.91 | 0.53 | 0.15 | 0.878 | Ti 95% |
| 98 | 7.70 to 7.92 | 0.51 | 0.06 | 0.878 | Ti 95% |
| 99 | 7.72 to 8.30 | 0.67 | 0.14 | 0.875 | Ti 95% |
| 100 | 7.82 to 8.30 | 0.66 | 0.14 | 0.875 | Ti 96% |
| 101 | 7.88 to 8.31 | 0.71 | 0.11 | 0.872 | Ti 96% |
| 102 | 7.90 to 8.32 | 0.72 | 0.10 | 0.871 | Ti 96% |

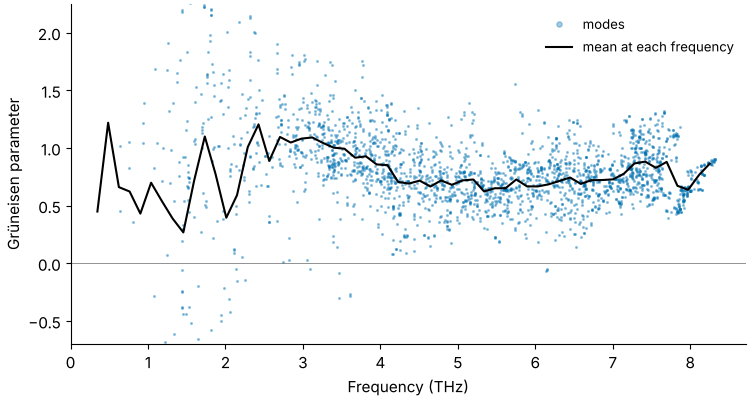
The volume Grüneisen parameters of 2,500 modes of F1 picked at random from the mesh, of which 31 lie outside the plot. A positive one softens as the crystal swells. Modes with a negative one hold 2.6% of the heat capacity at 300 K.

### Expansion to first order

Warming at a fixed cell builds up a thermal pressure, positive in compression, whose slope with temperature is Σ c·γᵢ/V over the modes, where c is a mode's heat capacity. Letting the cell yield turns that into α = S·Σ c·γ/V. At 300 K, Cv = 2.8150 k per atom and V = 19.013 Å³ per atom, so Cv/V = 2.0441 MPa/K.

| Direction | γ, weighted by heat capacity | Thermal pressure's slope (MPa/K) | α (10⁻⁶/K) |
| --- | --- | --- | --- |
| xx | 0.871 | 1.781 | 12.50 |
| yy | 0.867 | 1.772 | 12.32 |
| zz | 0.600 | 1.226 | 3.11 |
| yz | 0.000 | 0.000 | 0.00 |
| xz | 0.000 | 0.000 | 0.00 |
| xy | 0.000 | 0.000 | 0.00 |

The first three add up to a volume coefficient of 27.9×10⁻⁶/K, and the shears are engineering strains. The tensor's principal values are 3.1, 12.3, 12.5×10⁻⁶/K. Zero-point motion alone swells the static cell by 0.37% in volume. The heat capacity at constant pressure adds T·V·α·C·α, which is 0.0198 k per atom at 300 K.

| T (K) | γ = αBV/Cv | α along a (10⁻⁶/K) | along b | along c | α volume | Volume over the static one (%) | Cp (J/(K mol of atoms)) |
| --- | --- | --- | --- | --- | --- | --- | --- |
| 30 | 0.675 | 1.67 | 1.63 | −1.02 | 2.28 | 0.376 | 2.080 |
| 40 | 0.714 | 3.00 | 2.94 | −1.37 | 4.57 | 0.379 | 3.940 |
| 50 | 0.726 | 4.35 | 4.27 | −1.45 | 7.17 | 0.385 | 6.084 |
| 75 | 0.732 | 7.15 | 7.03 | −0.77 | 13.41 | 0.411 | 11.292 |
| 100 | 0.733 | 8.99 | 8.85 | 0.24 | 18.08 | 0.451 | 15.215 |
| 125 | 0.734 | 10.17 | 10.01 | 1.07 | 21.25 | 0.500 | 17.879 |
| 150 | 0.734 | 10.93 | 10.76 | 1.68 | 23.38 | 0.556 | 19.673 |
| 200 | 0.735 | 11.80 | 11.62 | 2.45 | 25.87 | 0.680 | 21.785 |
| 250 | 0.735 | 12.24 | 12.06 | 2.87 | 27.17 | 0.813 | 22.907 |
| 300 | 0.735 | 12.50 | 12.32 | 3.11 | 27.93 | 0.951 | 23.569 |
| 350 | 0.735 | 12.65 | 12.47 | 3.27 | 28.40 | 1.092 | 23.996 |
| 400 | 0.735 | 12.76 | 12.58 | 3.37 | 28.71 | 1.234 | 24.289 |
| 450 | 0.735 | 12.83 | 12.65 | 3.45 | 28.93 | 1.379 | 24.503 |
| 500 | 0.735 | 12.89 | 12.70 | 3.50 | 29.09 | 1.524 | 24.667 |
| 600 | 0.735 | 12.95 | 12.77 | 3.57 | 29.29 | 1.816 | 24.903 |
| 700 | 0.735 | 13.00 | 12.81 | 3.61 | 29.42 | 2.109 | 25.072 |
| 800 | 0.735 | 13.02 | 12.84 | 3.64 | 29.50 | 2.404 | 25.203 |
| 900 | 0.735 | 13.04 | 12.86 | 3.66 | 29.56 | 2.699 | 25.313 |
| 1000 | 0.735 | 13.06 | 12.87 | 3.67 | 29.60 | 2.995 | 25.409 |

Under 30 K the mesh is too coarse for the few modes that count.

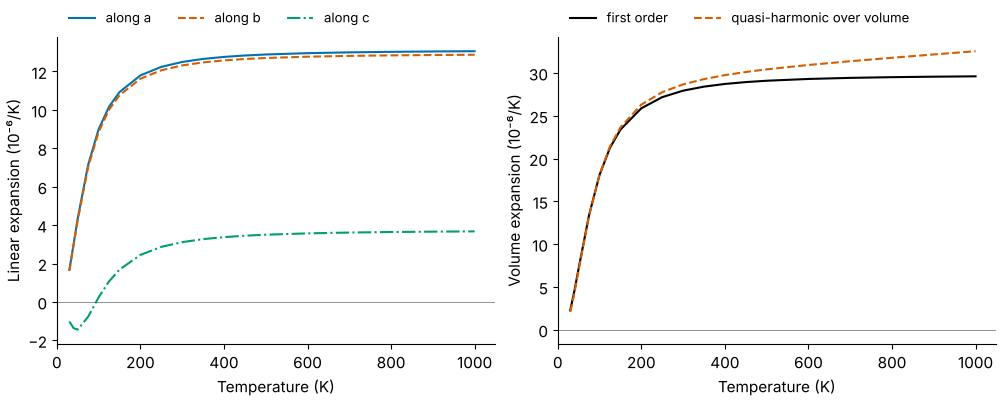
The coefficients of thermal expansion of F1, along the conventional cell's axes to first order (left) and of its volume (right). The quasi-harmonic curve ends where its least free energy leaves the volumes in the fit, or at 1,000 K.

### The quasi-harmonic approximation over volume

At each of these volumes the cell's shape and the atoms were relaxed in the static potential, and the phonons were calculated again. Energies are in meV per atom, the static one being measured from the static minimum.

| Change (%) | Volume (Å³/atom) | Static energy | Static pressure (GPa) | Lowest mode (THz) | Mean (THz) | Phonons' free energy at 0 K | 300 K | 600 K | 900 K | In the fit |
| --- | --- | --- | --- | --- | --- | --- | --- | --- | --- | --- |
| −3.5 | 18.348 | 4.18 | 2.098 | 0.29 | 5.349 | 33.18 | −15.71 | −142.87 | −309.75 | yes |
| −2.0 | 18.633 | 1.32 | 1.131 | 0.29 | 5.286 | 32.79 | −16.67 | −144.70 | −312.47 | yes |
| −1.0 | 18.823 | 0.32 | 0.550 | 0.29 | 5.246 | 32.55 | −17.28 | −145.86 | −314.19 | yes |
| 0.0 | 19.013 | 0.00 | 0.000 | 0.28 | 5.208 | 32.31 | −17.87 | −147.00 | −315.89 | yes |
| 1.0 | 19.204 | 0.32 | −0.535 | 0.28 | 5.170 | 32.07 | −18.46 | −148.11 | −317.54 | yes |
| 2.0 | 19.394 | 1.27 | −1.077 | 0.28 | 5.128 | 31.81 | −19.14 | −149.42 | −319.48 | yes |
| 3.5 | 19.679 | 3.87 | −1.822 | 0.28 | 5.067 | 31.44 | −20.17 | −151.40 | −322.43 | yes |
| 5.0 | 19.964 | 7.82 | −2.661 | 0.28 | 5.006 | 31.05 | −21.01 | −152.99 | −324.79 | yes |
| 7.0 | 20.344 | 15.58 | −3.864 | 0.28 | 4.902 | 30.41 | −22.78 | −156.39 | −329.85 | no |
| 9.5 | 20.820 | 28.42 | −4.868 | 0.34i | 4.778 | 29.64 | −25.54 | −161.36 | −336.90 | no |

Modes that are imaginary or under 0.1 THz are left out of the sums, and take their entropy with them. So the fit uses the longest run of volumes round the static one in which a real lowest mode keeps a third of its frequency, the share that is left out changes by under 0.05%, the cell relaxed, and the results lie on smooth curves.

The static energy is fitted by a third-order Birch–Murnaghan curve, which gives the calculated pressures within 0.09 GPa, and the phonons' free energy by a parabola, which misses it at 300 K by at most 0.079 meV per atom. Their sum F is least at the equilibrium volume. There B = V·∂²F/∂V², α = (∂s/∂V)/B with s the entropy, and Cp = Cv + T·V·B·α².

| T (K) | Volume (Å³/atom) | B (GPa) | α volume (10⁻⁶/K) | The same to first order | Cp (J/(K mol of atoms)) |
| --- | --- | --- | --- | --- | --- |
| 0 | 19.0861 | 55.0 | 0.0 | 0.0 | 0.000 |
| 50 | 19.0881 | 55.0 | 7.0 | 7.2 | 6.118 |
| 75 | 19.0929 | 55.0 | 13.3 | 13.4 | 11.335 |
| 100 | 19.1006 | 54.9 | 18.1 | 18.1 | 15.257 |
| 125 | 19.1099 | 54.8 | 21.4 | 21.2 | 17.916 |
| 150 | 19.1208 | 54.8 | 23.6 | 23.4 | 19.705 |
| 200 | 19.1451 | 54.6 | 26.3 | 25.9 | 21.808 |
| 250 | 19.1709 | 54.4 | 27.8 | 27.2 | 22.923 |
| 300 | 19.1980 | 54.2 | 28.7 | 27.9 | 23.581 |
| 350 | 19.2259 | 54.0 | 29.3 | 28.4 | 24.004 |
| 400 | 19.2542 | 53.8 | 29.7 | 28.7 | 24.296 |
| 450 | 19.2828 | 53.6 | 30.1 | 28.9 | 24.508 |
| 500 | 19.3123 | 53.4 | 30.4 | 29.1 | 24.672 |
| 600 | 19.3717 | 52.9 | 30.9 | 29.3 | 24.909 |
| 700 | 19.4319 | 52.5 | 31.4 | 29.4 | 25.082 |
| 800 | 19.4933 | 52.1 | 31.8 | 29.5 | 25.219 |
| 900 | 19.5560 | 51.6 | 32.2 | 29.6 | 25.338 |
| 1000 | 19.6190 | 51.2 | 32.5 | 29.6 | 25.445 |

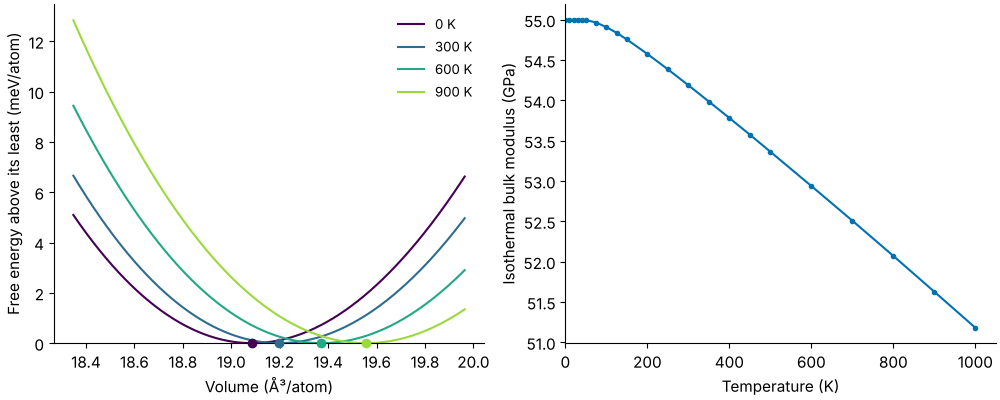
The fitted quasi-harmonic free energy of F1 against volume, each curve measured from its own lowest value, with a dot on each minimum that lies inside the range (left). The bulk modulus is the curvature at the minimum (right).

### Error bars

The first-order calculation was repeated with a supercell of 1428 atoms, a mesh of 12×12×2 and strains of ±1.0%. Its lowest mode is 0.36 THz. At 300 K the two runs give the following.

| Run | α along a (10⁻⁶/K) | along b | along c | α volume | γ = αBV/Cv | Static B (GPa) | Cp (J/(K mol of atoms)) | Entropy (J/(K mol of atoms)) |
| --- | --- | --- | --- | --- | --- | --- | --- | --- |
| Main | 12.50 | 12.32 | 3.11 | 27.93 | 0.74 | 53.81 | 23.57 | 32.29 |
| Repeated | 11.48 | 11.25 | 4.11 | 26.84 | 0.71 | 54.40 | 23.55 | 32.28 |

The fit over volume was repeated without an outer volume.

| Fit | B (GPa) | α volume (10⁻⁶/K) |
| --- | --- | --- |
| All volumes | 54.19 | 28.66 |
| Without the smallest | 53.68 | 28.86 |
| Without the largest | 53.00 | 30.10 |

The potential was tested against r²SCAN+rVV10 in a cell of 34 atoms of F1, at rest and with every atom moved at random by about 0.06 Å along each axis, one way and then the opposite way. The part of the forces that changes sign is harmonic, and the part that keeps its sign is anharmonic.

| Part | DFT's rms force (eV/Å) | The potential's over DFT's, by least squares | Rms miss |
| --- | --- | --- | --- |
| Harmonic | 0.5042 | 1.07 | 9% |
| Anharmonic | 0.0610 | 0.99 | 20% |

Scaling each set of constants to match DFT gives a further row. The expansion goes as the cubic constants over the square of the harmonic ones, γ as their plain ratio, B as the harmonic ones, and the entropy as −1.5R times their logarithm.

| Value | Source | Arithmetic | Change |
| --- | --- | --- | --- |
| Volume expansion, first order (10⁻⁶/K) | supercell, mesh and strain | 26.84 − 27.93 | −1.09 |
| Volume expansion, first order (10⁻⁶/K) | the two theories | 28.66 − 27.93 | 0.73 |
| Volume expansion, first order (10⁻⁶/K) | the overall force ratio to DFT | 27.93 × (1.07²/0.99 − 1) | 4.37 |
| Volume expansion, quasi-harmonic over volume (10⁻⁶/K) | the two theories | 27.93 − 28.66 | −0.73 |
| Volume expansion, quasi-harmonic over volume (10⁻⁶/K) | the fit's range | 30.10 − 28.66 | 1.44 |
| Volume expansion, quasi-harmonic over volume (10⁻⁶/K) | the overall force ratio to DFT | 28.66 × (1.07²/0.99 − 1) | 4.48 |
| Grüneisen parameter, αBV/Cv | supercell, mesh and strain | 0.71 − 0.74 | −0.03 |
| Grüneisen parameter, αBV/Cv | the two theories | 0.73 × 0.0263, which is BV/Cv in 10⁶ K | 0.02 |
| Grüneisen parameter, αBV/Cv | the overall force ratio to DFT | 0.74 × (1.07/0.99 − 1) | 0.06 |
| Cp (J/(K mol of atoms)) | supercell, mesh and strain | 23.55 − 23.57 | −0.02 |
| Cp (J/(K mol of atoms)) | the expansion's bar | 2 × 4.56/27.93 × 0.16, which is Cp − Cv | 0.05 |
| Vibrational entropy (J/(K mol of atoms)) | supercell, mesh and strain | 32.28 − 32.29 | −0.01 |
| Vibrational entropy (J/(K mol of atoms)) | the overall force ratio to DFT | 1.5R × ln 1.07 | 0.84 |
| Static bulk modulus (GPa) | supercell, mesh and strain | 54.40 − 53.81 | 0.59 |
| Static bulk modulus (GPa) | the overall force ratio to DFT | 53.81 × (1/1.07 − 1) | −3.52 |
| Bulk modulus, quasi-harmonic over volume (GPa) | the fit's range | 53.00 − 54.19 | −1.19 |
| Bulk modulus, quasi-harmonic over volume (GPa) | the overall force ratio to DFT | 54.19 × (1/1.07 − 1) | −3.55 |

A value's bar is the root of the sum of the squares of its changes, and at least one in the last place that is printed.

## The polymorph's values

| At 300 K | Value | Error bar | The bar covers |
| --- | --- | --- | --- |
| Volume expansion, first order (10⁻⁶/K) | 27.9 | ±4.6 | supercell, mesh and strain; the two theories; the overall force ratio to DFT |
| Volume expansion, quasi-harmonic over volume (10⁻⁶/K) | 28.7 | ±4.8 | the two theories; the fit's range; the overall force ratio to DFT |
| Grüneisen parameter, αBV/Cv | 0.74 | ±0.07 | supercell, mesh and strain; the two theories; the overall force ratio to DFT |
| Cp (J/(K mol of atoms)) | 23.57 | ±0.05 | supercell, mesh and strain; the expansion's bar |
| Vibrational entropy (J/(K mol of atoms)) | 32.29 | ±0.84 | supercell, mesh and strain; the overall force ratio to DFT |
| Static bulk modulus (GPa) | 53.8 | ±3.6 | supercell, mesh and strain; the overall force ratio to DFT |
| Bulk modulus, quasi-harmonic over volume (GPa) | 54.2 | ±3.7 | the fit's range; the overall force ratio to DFT |
| Cp (J/(g K)) | 0.412 | ±0.001 | supercell, mesh and strain; the expansion's bar |
| Debye temperature of the hot limit, from the mean square frequency (K) | 342 | not calculated | nothing |

The linear expansion of F1 at 300 K, to first order and in 10⁻⁶/K, is:

| Run | Along a | Along b | Along c | Least principal value | Middle | Greatest |
| --- | --- | --- | --- | --- | --- | --- |
| Main | 12.5 | 12.3 | 3.1 | 3.1 | 12.3 | 12.5 |
| Repeated with other settings | 11.5 | 11.3 | 4.1 | 4.1 | 11.3 | 11.5 |

No bar covers anharmonicity beyond the quasi-harmonic level or the functional's error. The test against DFT enters only as overall ratios of the forces in a fixed cell, and strains nothing, so the potential's error can be far over these bars, most of all in the bulk modulus. Values above room temperature assume that the phase survives. The electrons' heat capacity is left out.
